# The statistical mechanics of Bi3SbW3I32

The nominal charges in Bi3SbW3I32 are Bi +3, Sb +5, W +6 and I -1. This works out the orderings within each of its polymorphs, which polymorph is lowest at each temperature, and whether it would split into other compounds. These energies come from a learned interatomic potential, not from DFT, and are for static structures at zero pressure. Heights are in meV per atom above the lowest state that the search found. A structure is given by its space group, its conventional cell in Å and degrees, and one atom of each site, with its Wyckoff position and fractional coordinates. Wave vectors and meshes refer to the primitive cell that was calculated, which isn't always the one printed. An atom's neighbours are those within 1.2 times the distance of its nearest, with each distance scaled by the two atoms' covalent radii, and any within the sum of those radii.

## Exchanges

The energy in eV to exchange two atoms and relax, from the cheapest to the dearest exchange tried:
In S1, in a cell of 39 atoms: Sb with W, 1.94 to 2.13; Sb with Bi, 0.02 to 0.07; W with Bi, 2.17 to 2.34.
In S2, in a cell of 39 atoms: Sb with W, 1.94 to 2.13; Sb with Bi, 0.05 to 0.09; W with Bi, 2.16 to 2.34.
In S4, in a cell of 39 atoms: Sb with W, 1.93 to 2.09; Sb with Bi, 0.01 to 0.04; W with Bi, 2.10 to 2.30.
In S7, in a cell of 39 atoms: Sb with W, 1.26 to 1.40; Sb with Bi, 0.07 to 0.10; W with Bi, 1.16 to 1.95.

## Framework F1

Framework F1 was taken from state S1. In its cell of 39 atoms, Sb and Bi share sites, which gives 4 arrangements. With the shared sites taken as alike it has space group P1, and 1 symmetry operations map the cell on itself. Symmetry leaves 4 distinct ones, and all were relaxed.

At 300 K, kT = 0.02585 eV. For F1, the 4 largest terms g exp(−ΔE/kT), with ΔE in eV for the cell of 39 atoms above its lowest ordering, and g the number of arrangements that an ordering stands for:
1 × exp(−0.0000/0.02585) = 1
1 × exp(−0.0168/0.02585) = 0.5212
1 × exp(−0.0341/0.02585) = 0.2675
1 × exp(−0.0662/0.02585) = 0.07718
Z = 1.866, so F = −kT ln Z = -0.0161 eV for the cell, or -0.41 meV/atom. The mean ΔE is 0.0123 eV, so S = ln Z + ⟨ΔE⟩/kT = 0.624 + 0.477 = 1.101 k for the cell, against ln 4 = 1.386 k for a random arrangement.

At 900 K, kT = 0.07756 eV. For F1, the 4 largest terms g exp(−ΔE/kT), with ΔE in eV for the cell of 39 atoms above its lowest ordering, and g the number of arrangements that an ordering stands for:
1 × exp(−0.0000/0.07756) = 1
1 × exp(−0.0168/0.07756) = 0.8047
1 × exp(−0.0341/0.07756) = 0.6444
1 × exp(−0.0662/0.07756) = 0.4258
Z = 2.875, so F = −kT ln Z = -0.0819 eV for the cell, or -2.10 meV/atom. The mean ΔE is 0.0222 eV, so S = ln Z + ⟨ΔE⟩/kT = 1.056 + 0.286 = 1.342 k for the cell, against ln 4 = 1.386 k for a random arrangement.

The lowest ordering of F1:
P1; a 7.469, b 14.212, c 16.687, α 108.9, β 94.5, γ 99.7
Bi 0.119 0.485 0.405
Bi 0.387 0.819 0.003
Bi 0.843 0.794 0.858
Sb 0.645 0.502 0.549
W 0.734 0.303 0.853
W 0.835 0.140 0.816
W 0.064 0.301 0.866
I 0.471 0.665 0.827
I 0.251 0.921 0.890
I 0.173 0.874 0.609
I 0.090 0.170 0.954
I 0.448 0.356 0.387
I 0.104 0.158 0.716
I 0.877 0.909 0.527
I 0.438 0.411 0.889
I 0.978 0.003 0.347
I 0.367 0.641 0.312
I 0.997 0.686 0.972
I 0.746 0.818 0.212
I 0.463 0.378 0.136
I 0.767 0.954 0.024
I 0.478 0.949 0.433
I 0.946 0.422 0.009
I 0.090 0.712 0.249
I 0.524 0.648 0.081
I 0.960 0.370 0.508
I 0.954 0.156 0.277
I 0.599 0.162 0.691
I 0.466 0.397 0.643
I 0.946 0.649 0.700
I 0.845 0.612 0.420
I 0.945 0.414 0.773
I 0.591 0.170 0.931
I 0.950 0.344 0.230
I 0.415 0.187 0.149
I 0.321 0.962 0.165
I 0.498 0.137 0.424
I 0.404 0.644 0.569
I 0.717 0.923 0.752
Bi has 6 I at 2.92–3.46 Å; Sb has 5 I at 2.76–3.23 Å; W has 5 I at 2.73–2.89 Å; I–I contacts of 2.70–3.02 Å; W–W contacts of 2.45–2.46 Å.
Volume 41.92 Å³/atom. Energy 0.0 meV/atom.

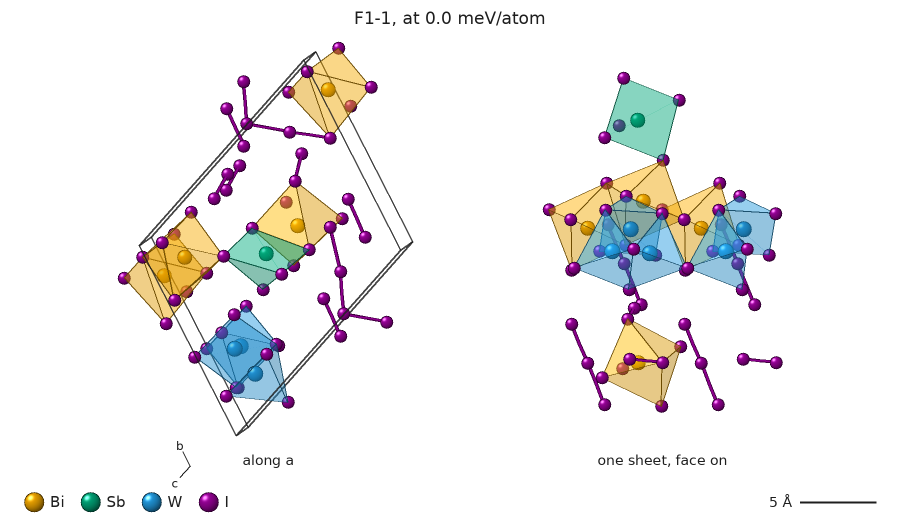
F1-1, at 0.0 meV/atom, seen along a (left) and as one sheet, face on (right), with its conventional cell outlined. Polyhedra are drawn round Bi, Sb and W.

The special quasirandom structure of F1, relaxed:
P1; a 7.470, b 14.187, c 16.714, α 109.2, β 94.5, γ 98.9
Bi 0.124 0.489 0.405
Bi 0.650 0.507 0.554
Bi 0.846 0.794 0.863
Sb 0.395 0.824 0.011
W 0.730 0.300 0.851
W 0.835 0.138 0.815
W 0.059 0.299 0.864
I 0.486 0.666 0.831
I 0.268 0.922 0.903
I 0.149 0.870 0.596
I 0.090 0.168 0.953
I 0.449 0.359 0.385
I 0.104 0.154 0.715
I 0.850 0.912 0.522
I 0.430 0.408 0.887
I 0.958 0.003 0.341
I 0.374 0.644 0.317
I 0.021 0.690 0.976
I 0.738 0.803 0.204
I 0.467 0.381 0.134
I 0.766 0.955 0.028
I 0.462 0.953 0.430
I 0.937 0.421 0.007
I 0.091 0.709 0.249
I 0.544 0.625 0.078
I 0.963 0.371 0.506
I 0.951 0.158 0.274
I 0.599 0.158 0.689
I 0.457 0.395 0.645
I 0.962 0.651 0.704
I 0.838 0.613 0.420
I 0.938 0.411 0.772
I 0.589 0.168 0.929
I 0.960 0.352 0.230
I 0.420 0.193 0.148
I 0.321 0.961 0.163
I 0.481 0.141 0.419
I 0.397 0.652 0.571
I 0.726 0.920 0.753
Bi has 6 I at 2.86–3.43 Å; Sb has 5 I at 2.79–3.29 Å; W has 5 I at 2.73–2.90 Å; I–I contacts of 2.71–3.10 Å; W–W contacts of 2.45–2.46 Å.
Volume 41.96 Å³/atom. Energy +0.4 meV/atom.

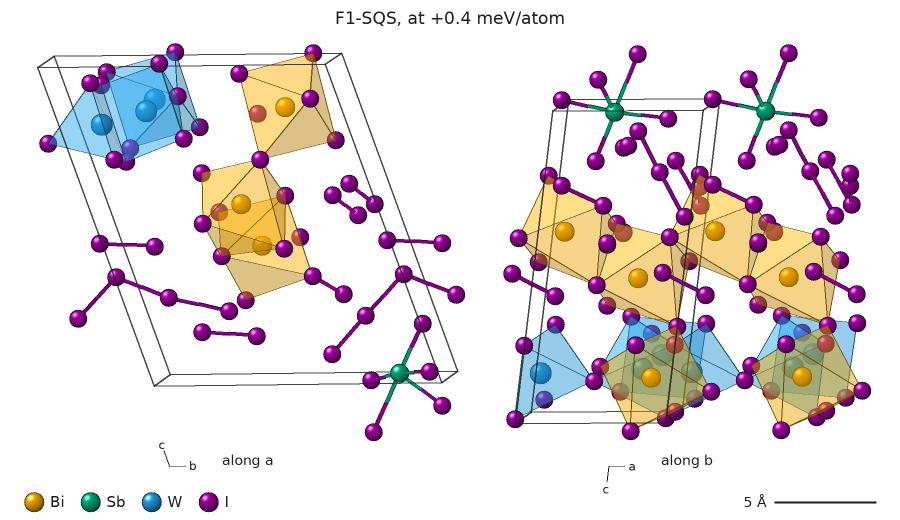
F1-SQS, at +0.4 meV/atom, seen along a (left) and along b (right), with its conventional cell outlined. Polyhedra are drawn round Bi and W.

## Framework F2

Framework F2 was taken from state S4. In its cell of 39 atoms, Sb and Bi share sites, which gives 4 arrangements. With the shared sites taken as alike it has space group P1, and 1 symmetry operations map the cell on itself. Symmetry leaves 4 distinct ones, and all were relaxed.

At 300 K, kT = 0.02585 eV. For F2, the 4 largest terms g exp(−ΔE/kT), with ΔE in eV for the cell of 39 atoms above its lowest ordering, and g the number of arrangements that an ordering stands for:
1 × exp(−0.0000/0.02585) = 1
1 × exp(−0.0058/0.02585) = 0.7999
1 × exp(−0.0155/0.02585) = 0.5486
1 × exp(−0.0354/0.02585) = 0.2542
Z = 2.603, so F = −kT ln Z = -0.0247 eV for the cell, or -0.63 meV/atom. The mean ΔE is 0.0085 eV, so S = ln Z + ⟨ΔE⟩/kT = 0.957 + 0.329 = 1.285 k for the cell, against ln 4 = 1.386 k for a random arrangement.

At 900 K, kT = 0.07756 eV. For F2, the 4 largest terms g exp(−ΔE/kT), with ΔE in eV for the cell of 39 atoms above its lowest ordering, and g the number of arrangements that an ordering stands for:
1 × exp(−0.0000/0.07756) = 1
1 × exp(−0.0058/0.07756) = 0.9283
1 × exp(−0.0155/0.07756) = 0.8186
1 × exp(−0.0354/0.07756) = 0.6334
Z = 3.38, so F = −kT ln Z = -0.0945 eV for the cell, or -2.42 meV/atom. The mean ΔE is 0.0120 eV, so S = ln Z + ⟨ΔE⟩/kT = 1.218 + 0.154 = 1.372 k for the cell, against ln 4 = 1.386 k for a random arrangement.

The lowest ordering of F2:
P1; a 7.480, b 14.127, c 17.036, α 108.5, β 93.1, γ 102.9
Bi 0.110 0.487 0.401
Bi 0.630 0.502 0.538
Bi 0.822 0.782 0.849
Sb 0.363 0.807 0.991
W 0.763 0.301 0.859
W 0.853 0.137 0.817
W 0.092 0.301 0.857
I 0.445 0.651 0.814
I 0.253 0.912 0.889
I 0.145 0.881 0.586
I 0.134 0.165 0.938
I 0.406 0.359 0.376
I 0.095 0.159 0.704
I 0.842 0.913 0.514
I 0.477 0.409 0.884
I 0.002 0.996 0.325
I 0.348 0.641 0.306
I 0.970 0.676 0.963
I 0.741 0.809 0.200
I 0.457 0.379 0.132
I 0.752 0.939 0.013
I 0.448 0.143 0.492
I 0.000 0.422 0.004
I 0.068 0.703 0.242
I 0.491 0.640 0.078
I 0.922 0.364 0.497
I 0.935 0.153 0.269
I 0.590 0.154 0.709
I 0.433 0.367 0.625
I 0.934 0.645 0.692
I 0.830 0.614 0.419
I 0.961 0.413 0.771
I 0.638 0.168 0.944
I 0.922 0.345 0.230
I 0.399 0.185 0.141
I 0.308 0.942 0.144
I 0.482 0.950 0.404
I 0.380 0.646 0.563
I 0.726 0.916 0.749
Bi has 6 I at 2.92–3.37 Å; Sb has 5 I at 2.81–3.30 Å; W has 5 I at 2.73–2.88 Å; I–I contacts of 2.72–3.01 Å; W–W contacts of 2.45–2.46 Å.
Volume 42.29 Å³/atom. Energy +0.8 meV/atom.

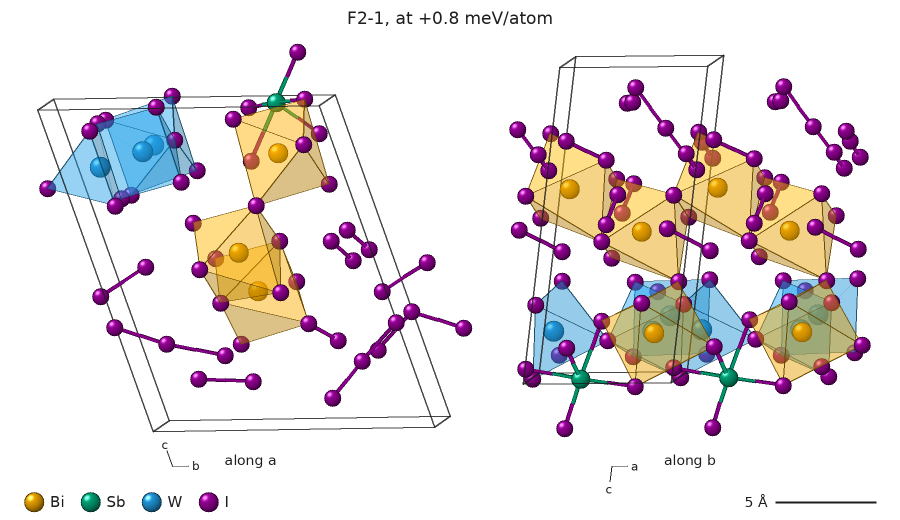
F2-1, at +0.8 meV/atom, seen along a (left) and along b (right), with its conventional cell outlined. Polyhedra are drawn round Bi and W.

The special quasirandom structure of F2, relaxed:
P1; a 7.485, b 14.165, c 17.018, α 108.5, β 93.0, γ 103.2
Bi 0.623 0.503 0.538
Bi 0.368 0.806 0.988
Bi 0.832 0.784 0.848
Sb 0.107 0.486 0.401
W 0.763 0.300 0.860
W 0.853 0.137 0.819
W 0.092 0.301 0.858
I 0.448 0.650 0.816
I 0.251 0.912 0.878
I 0.147 0.880 0.589
I 0.132 0.166 0.940
I 0.399 0.360 0.376
I 0.095 0.159 0.705
I 0.844 0.910 0.515
I 0.479 0.409 0.886
I 0.001 0.995 0.327
I 0.343 0.640 0.302
I 0.966 0.674 0.961
I 0.741 0.813 0.200
I 0.455 0.376 0.134
I 0.766 0.941 0.012
I 0.452 0.142 0.491
I 0.001 0.422 0.005
I 0.068 0.704 0.240
I 0.487 0.647 0.075
I 0.928 0.368 0.495
I 0.932 0.152 0.273
I 0.590 0.154 0.710
I 0.435 0.366 0.625
I 0.933 0.643 0.691
I 0.841 0.611 0.418
I 0.962 0.412 0.771
I 0.637 0.168 0.945
I 0.915 0.348 0.239
I 0.398 0.181 0.142
I 0.314 0.948 0.148
I 0.482 0.948 0.405
I 0.381 0.645 0.565
I 0.725 0.916 0.749
Bi has 6 I at 2.93–3.31 Å; Sb has 5 I at 2.83–3.22 Å; W has 5 I at 2.72–2.88 Å; I–I contacts of 2.71–3.03 Å; W–W contacts of 2.45–2.46 Å.
Volume 42.35 Å³/atom. Energy +1.2 meV/atom.

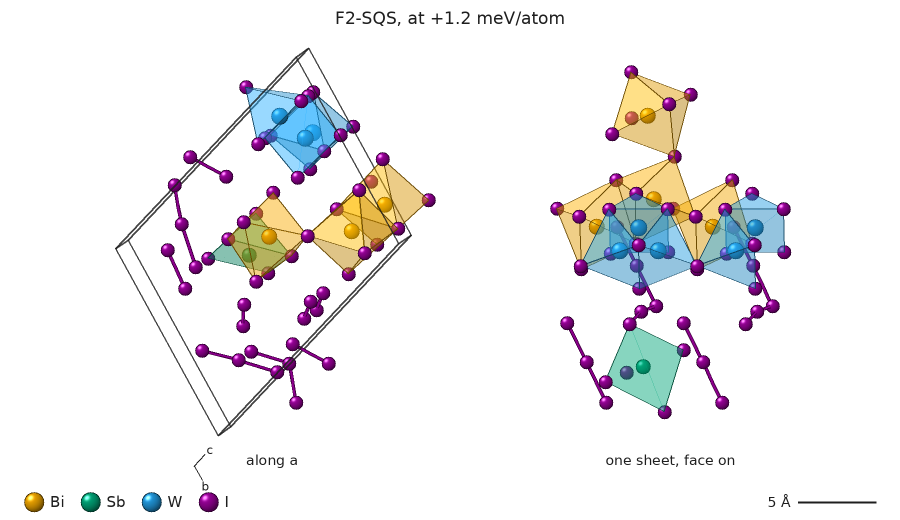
F2-SQS, at +1.2 meV/atom, seen along a (left) and as one sheet, face on (right), with its conventional cell outlined. Polyhedra are drawn round Bi, Sb and W.

## Framework F3

Framework F3 was taken from state S7. In its cell of 39 atoms, Sb and Bi share sites, which gives 4 arrangements. With the shared sites taken as alike it has space group P1, and 1 symmetry operations map the cell on itself. Symmetry leaves 4 distinct ones, and all were relaxed.

At 300 K, kT = 0.02585 eV. For F3, the 4 largest terms g exp(−ΔE/kT), with ΔE in eV for the cell of 39 atoms above its lowest ordering, and g the number of arrangements that an ordering stands for:
1 × exp(−0.0000/0.02585) = 1
1 × exp(−0.0699/0.02585) = 0.06698
1 × exp(−0.0721/0.02585) = 0.06146
1 × exp(−0.0986/0.02585) = 0.02207
Z = 1.151, so F = −kT ln Z = -0.0036 eV for the cell, or -0.09 meV/atom. The mean ΔE is 0.0098 eV, so S = ln Z + ⟨ΔE⟩/kT = 0.140 + 0.380 = 0.520 k for the cell, against ln 4 = 1.386 k for a random arrangement.

At 900 K, kT = 0.07756 eV. For F3, the 4 largest terms g exp(−ΔE/kT), with ΔE in eV for the cell of 39 atoms above its lowest ordering, and g the number of arrangements that an ordering stands for:
1 × exp(−0.0000/0.07756) = 1
1 × exp(−0.0699/0.07756) = 0.4061
1 × exp(−0.0721/0.07756) = 0.3946
1 × exp(−0.0986/0.07756) = 0.2805
Z = 2.081, so F = −kT ln Z = -0.0568 eV for the cell, or -1.46 meV/atom. The mean ΔE is 0.0406 eV, so S = ln Z + ⟨ΔE⟩/kT = 0.733 + 0.523 = 1.256 k for the cell, against ln 4 = 1.386 k for a random arrangement.

The lowest ordering of F3:
P1; a 11.464, b 11.550, c 13.719, α 100.8, β 93.6, γ 119.1
Bi 0.386 0.645 0.006
Bi 0.958 0.341 0.005
Bi 0.517 0.086 0.045
Sb 0.697 0.534 0.020
W 0.666 0.498 0.522
W 0.341 0.836 0.537
W 0.988 0.161 0.502
I 0.129 0.026 0.152
I 0.601 0.656 0.645
I 0.936 0.602 0.150
I 0.914 0.298 0.629
I 0.958 0.129 0.859
I 0.918 0.638 0.634
I 0.801 0.158 0.143
I 0.219 0.434 0.139
I 0.053 0.992 0.355
I 0.666 0.255 0.887
I 0.218 0.010 0.961
I 0.115 0.567 0.890
I 0.928 0.961 0.595
I 0.669 0.748 0.144
I 0.527 0.845 0.886
I 0.532 0.328 0.172
I 0.830 0.688 0.890
I 0.398 0.888 0.175
I 0.408 0.426 0.874
I 0.271 0.972 0.684
I 0.262 0.637 0.636
I 0.740 0.340 0.407
I 0.416 0.356 0.410
I 0.077 0.337 0.388
I 0.421 0.698 0.403
I 0.741 0.016 0.389
I 0.740 0.661 0.396
I 0.403 0.029 0.440
I 0.238 0.277 0.604
I 0.594 0.972 0.644
I 0.586 0.323 0.643
I 0.091 0.696 0.426
Bi has 6 I at 2.86–3.41 Å; Sb has 5 I at 2.75–3.27 Å; W has 6 I at 2.59–2.93 Å; I–I contacts of 2.88–3.01 Å.
Volume 39.34 Å³/atom. Energy +1.0 meV/atom.

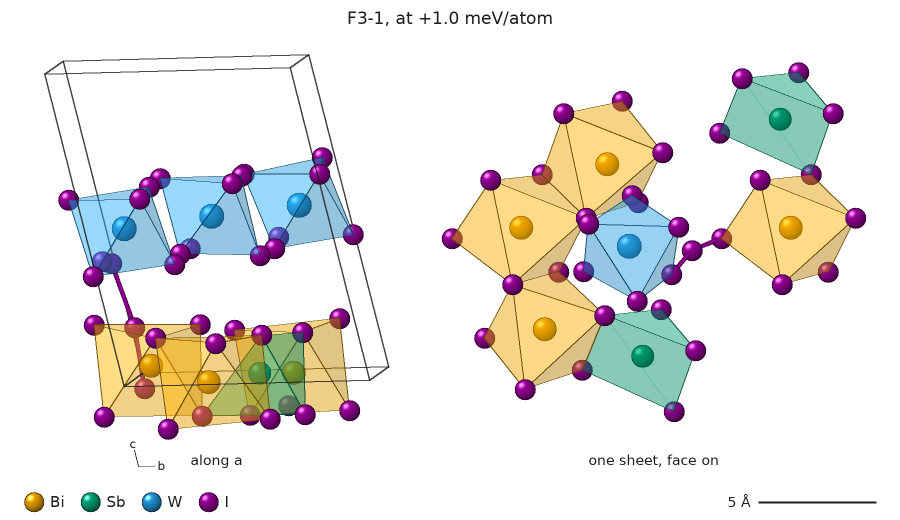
F3-1, at +1.0 meV/atom, seen along a (left) and as one sheet, face on (right), with its conventional cell outlined. Polyhedra are drawn round Bi, Sb and W.

The special quasirandom structure of F3, relaxed:
P1; a 11.454, b 11.556, c 13.713, α 100.6, β 93.6, γ 119.1
Bi 0.962 0.343 0.007
Bi 0.516 0.083 0.046
Bi 0.696 0.532 0.018
Sb 0.386 0.647 0.008
W 0.667 0.499 0.521
W 0.341 0.836 0.537
W 0.988 0.161 0.503
I 0.130 0.026 0.154
I 0.601 0.655 0.644
I 0.943 0.602 0.152
I 0.915 0.298 0.631
I 0.959 0.129 0.860
I 0.918 0.636 0.632
I 0.802 0.158 0.144
I 0.221 0.435 0.139
I 0.054 0.992 0.356
I 0.664 0.252 0.887
I 0.219 0.012 0.962
I 0.122 0.568 0.891
I 0.928 0.960 0.596
I 0.658 0.746 0.146
I 0.525 0.839 0.890
I 0.533 0.328 0.170
I 0.835 0.694 0.885
I 0.395 0.886 0.175
I 0.404 0.433 0.878
I 0.270 0.970 0.684
I 0.263 0.636 0.637
I 0.739 0.338 0.406
I 0.416 0.355 0.410
I 0.079 0.337 0.389
I 0.422 0.699 0.405
I 0.742 0.017 0.390
I 0.741 0.661 0.395
I 0.405 0.029 0.441
I 0.238 0.276 0.606
I 0.594 0.971 0.646
I 0.587 0.324 0.644
I 0.092 0.696 0.428
Bi has 6 I at 2.84–3.38 Å; Sb has 6 I at 2.87–3.21 Å; W has 6 I at 2.59–2.94 Å; I–I contacts of 2.88–3.00 Å.
Volume 39.32 Å³/atom. Energy +2.9 meV/atom.

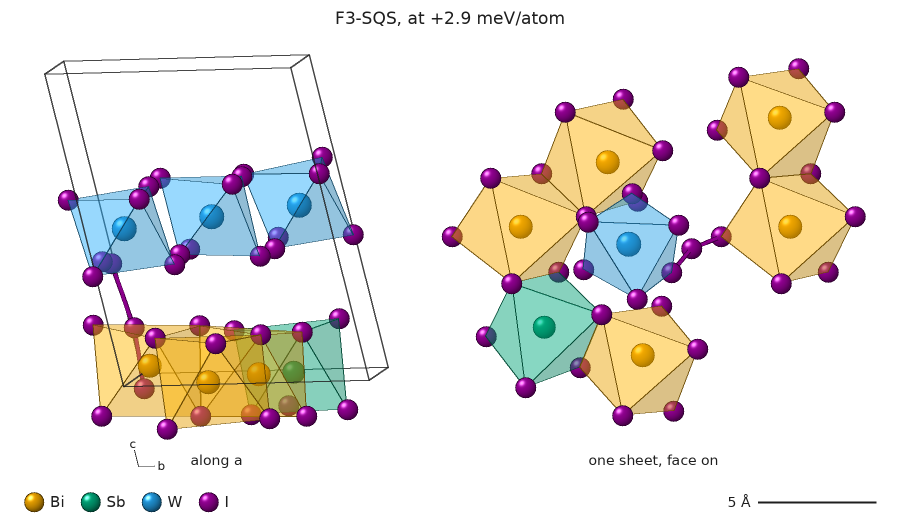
F3-SQS, at +2.9 meV/atom, seen along a (left) and as one sheet, face on (right), with its conventional cell outlined. Polyhedra are drawn round Bi, Sb and W.

## Competing phases

71 phases of these elements were relaxed in the same potential. They are known or predicted structures, some with an element swapped. The lowest mixture of them with the composition Bi3SbW3I32, by shares of the atoms, with formation energies in eV per atom:
0.1026 of SbI3 (R-3), -0.3360
0.3077 of BiI3 (R-3), -0.4077
0.2564 of W3I7 (C2/c), -0.2012
0.3333 of I2 (Cmce), 0.0000
The mixture's formation energy is -0.2115 and that of the lowest state of Bi3SbW3I32 is -0.1619 eV per atom, so the crystal lies 49.6 meV/atom above the mixture at 0 K, without zero-point energy. At 0 K in this potential, Bi3SbW3I32 is unstable against decomposition into SbI3, BiI3, W3I7 and I2. A competing phase that the list lacks would raise that height.

Other phases, with the space group that each started in, its formation energy in eV per atom and its height in meV per atom above that mixture's plane:
BiI3 (P21/c) -0.406, +2
BiSbI6 (C2) -0.369, +2
BiI3 (P-31m) -0.404, +3
SbI3 (P-31m) -0.332, +4
SbI3 (P21/c) -0.332, +4
WI2 (Cmce) -0.211, +12
BiI3 (P-3) -0.388, +20
W15I47 (C2) -0.141, +22
WI4 (C2/m) -0.107, +27
WI6 (R-3) -0.066, +30
WI6 (P-31m) -0.066, +30
WI5 (P-1) -0.077, +34
WI5 (C2/m) -0.076, +36
WI6 (P-3m1) -0.060, +36
BiI4 (C2/m) -0.272, +55
SbI4 (C2/m) -0.213, +56
BiI5 (P-1) -0.192, +80
SbI5 (P1) -0.119, +105
I2 (Immm) 0.119, +118
I2 (I4/mmm) 0.141, +141
SbI2 (P-1) -0.256, +192
BiI2 (P-1) -0.347, +197
SbI (C2/m) -0.196, +476
SbI (C2/m) -0.195, +477
BiI (C2/m) -0.289, +526
BiI (C2/m) -0.288, +527
W (Im-3m) 0.000, +671
W (Pm-3n) 0.142, +813
Sb7I2 (P21/m) -0.074, +972
W (P1) 0.303, +974
Sb4I (C2/m) -0.069, +1006
Bi7I2 (P21/m) -0.133, +1136
W (Fm-3m) 0.508, +1179
Bi4I (C2/m) -0.122, +1183
Bi9I2 (P21/m) -0.111, +1223
Sb (R-3m) 0.000, +1344
BiSb15 (P1) 0.005, +1367
BiSb11 (Cm) 0.006, +1374
BiSb9 (Cm) 0.007, +1380
Sb (Pmma) 0.044, +1388
Sb (Pm-3m) 0.044, +1388
BiSb7 (Pm) 0.009, +1389
BiSb5 (Cc) 0.011, +1403
BiSb3 (R-3m) 0.014, +1430
BiSb3 (Pmm2) 0.025, +1441
BiSb2 (Cm) 0.020, +1460
Bi2Sb3 (Cm) 0.021, +1480
Bi5Sb7 (Cm) 0.022, +1486
BiSb (R3m) 0.025, +1512
Bi7Sb5 (Cm) 0.022, +1534
Bi3Sb2 (Cm) 0.022, +1538
Bi5Sb3 (Cm) 0.021, +1544
Bi2Sb (Cc) 0.019, +1554
Bi7Sb3 (R3m) 0.019, +1564
Bi3Sb (R3m) 0.016, +1575
Bi13Sb3 (Pm) 0.012, +1590
Bi5Sb (C2/m) 0.009, +1592
Bi7Sb (Cm) 0.007, +1602
Bi9Sb (Cm) 0.006, +1608
Bi11Sb (Cm) 0.005, +1612
Bi (R-3m) 0.000, +1631
Bi (P21/m) 0.022, +1653
Bi (P21/m) 0.038, +1669
Bi (R-3m) 0.043, +1674

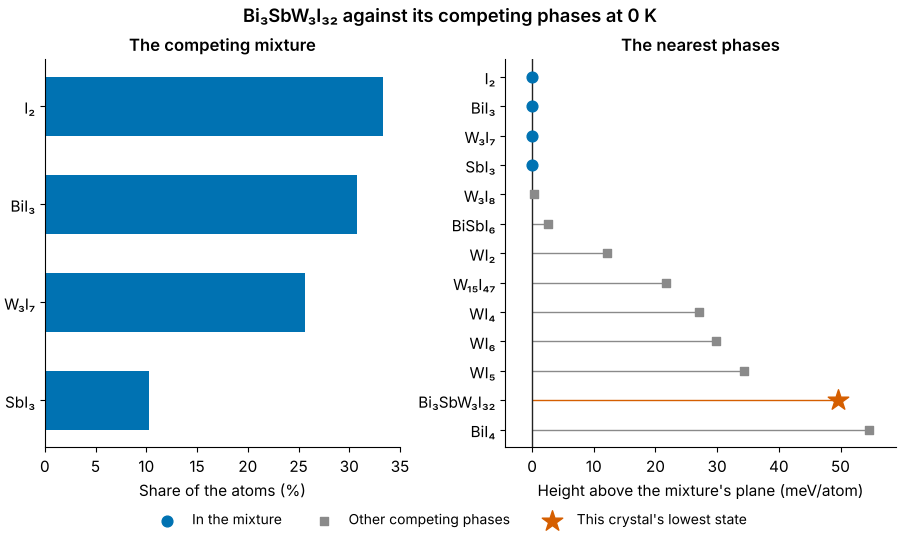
At 0 K the lowest state of Bi3SbW3I32 lies 49.6 meV/atom above the lowest mixture of the competing phases that were tried, which by shares of the atoms is 33% I2, 31% BiI3, 26% W3I7 and 10% SbI3. On the right, the lowest form of each nearby phase is set against a plane through the mixture's energies.

## The polymorphs against temperature

A polymorph is one ordered structure, or one framework with all its orderings, and states of nearly the same structure count as one. Its free energy is its static energy, with the free energy of its own orderings if it has any, plus harmonic vibrations, which for a framework are interpolated between those of up to three orderings. The symmetry copies of a framework's lowest ordering don't count as entropy in it, though some may remain where its symmetry wasn't found. Polymorphs don't mix: at each temperature the crystal takes the one of lowest free energy. The harmonic estimate flatters floppy frameworks, above all when hot, and knows nothing of melting. Orderings are worked out for only a few frameworks at most, so any other polymorph has no entropy of mixing, and its free energy is an upper bound.

The polymorphs in order of free energy at 300 K, with the space group (at a tolerance of its own, so it can differ from the other tables') and the volume in Å³/atom of the lowest state, and the energy in meV per atom above the products: static, and then the free energy at 100, 300, 600 and 900 K:
F1, P1, 41.92: +49.6; +47.5, +43.5, +89.2, +213.6 (orderings of one framework)
S35, P1, 42.86: +52.7; +49.7, +44.0, +87.5, +209.7
F2, P1, 42.29: +50.5; +48.3, +44.2, +89.9, +214.3 (orderings of one framework)
S8, P1, 39.50: +50.7; +48.3, +44.7, +91.1, +216.2
F3, P1, 39.34: +50.7; +48.5, +45.1, +91.1, +215.5 (orderings of one framework)
S20, P1, 42.29: +51.7; +49.5, +45.2, +90.9, +215.3
S10, P1, 42.13: +51.1; +49.2, +45.8, +92.7, +218.3
S13, P1, 42.43: +51.3; +49.4, +46.1, +93.1, +218.8
S17, P1, 42.34: +51.5; +49.5, +46.1, +92.9, +218.4
S26, P1, 42.45: +52.3; +50.2, +46.3, +92.4, +217.3
S24, P1, 39.60: +52.2; +50.0, +46.4, +92.9, +218.1
S53, P1, 42.06: +53.4; +51.0, +46.4, +91.6, +215.6
S16, P1, 42.39: +51.4; +49.6, +46.5, +93.7, +219.6
S43, P1, 42.03: +53.0; +50.7, +46.5, +92.1, +216.5
S55, P1, 41.95: +53.2; +51.0, +46.7, +92.2, +216.4 (its lowest state is S49)
S19, P1, 40.27: +51.7; +49.8, +46.9, +94.3, +220.5
S62, P1, 42.32: +53.6; +51.3, +47.0, +92.5, +216.8
S107, P1, 42.79: +55.1; +52.3, +47.0, +91.0, +213.8
S80, P1, 42.52: +54.1; +51.7, +47.2, +92.5, +216.6
S22, P1, 41.44: +52.1; +50.7, +48.0, +96.1, +222.9
S139, P1, 41.20: +56.1; +54.7, +52.0, +99.9, +226.7

Would Bi3SbW3I32 split into other compounds? At each temperature in K, its lowest polymorph, that polymorph's free energy in meV per atom above the products', so that it splits where this is positive, and the reaction:
0 (static): S1, +49.6; Bi3SbW3I32 → SbI3 + 3 BiI3 + W3I7 + 13 I (as solid I2)
450: S35, +51.7; 2 Bi3SbW3I32 → 2 SbI3 + 2 W3I7 + 6 BiI3 + 13 I2 (gas)
600: S35, +87.5; Bi3SbW3I32 → 3 WI2 + 3 BiI3 + SbI3 (gas) + 7 I2 (gas)
750: S35, +130.9; Bi3SbW3I32 → 3 W + SbI3 (gas) + 10 I2 (gas) + 3 BiI3 (gas)
900: S35, +209.7; Bi3SbW3I32 → 3 W + SbI3 (gas) + 10 I2 (gas) + 3 BiI3 (gas)

The products are the lowest mixture of the competing phases at each temperature, as ordered harmonic solids or ideal gases at 1 bar. There are no liquids, so a temperature at which a gas appears is rough. They form no solid solutions, which flatters a hot crystal. Nothing here says how fast it would split. SbI3 had over 1% of imaginary modes in a small supercell, which were counted as real, so the products' free energy is rough. At 300 K, the form of BiI3 that is used had over 1% of imaginary modes in a small supercell, so the products' free energy is rough.

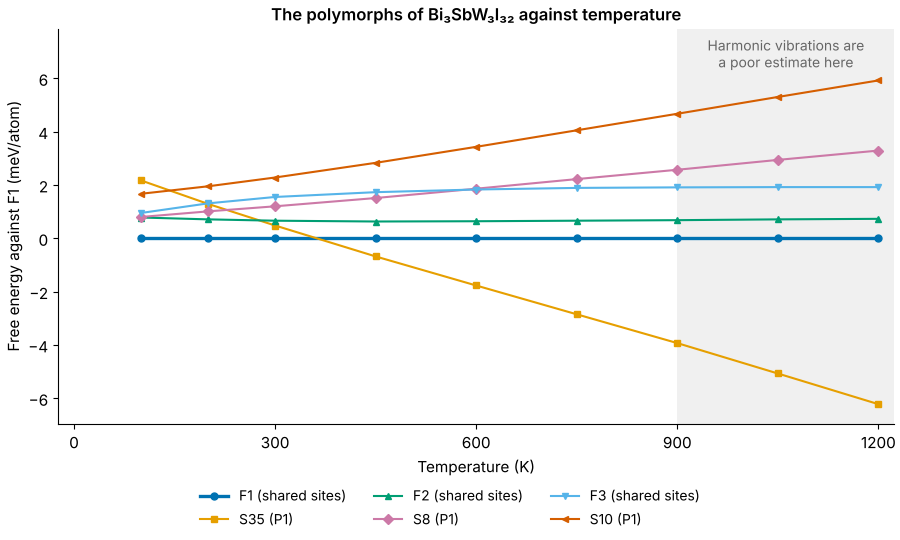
The free energies of the 6 polymorphs that come nearest to the lowest at some temperature up to 900 K, each with harmonic vibrations and any orderings of its own. The lowest is F1 from 100 to 300 K and S35 from 450 to 900 K. The next is S35 at 300 K, 0.5 meV/atom higher, and F1 at 900 K, 3.9 meV/atom higher.

